# Thermoelectric transport: Sr4Cu8Si5Se3O24, polymorph S11

The bands are VASP's, in r²SCAN, with a Hubbard U where the polymorph has one.

The nominal charges in Sr4Cu8Si5Se3O24 are Sr +2, Cu +1, Si +4, Se +4 and O -2.

## Thermoelectric transport in Sr4Cu8Si5Se3O24 (S11)

The values are those of state S11, which stands for the polymorph. The bands, and any rates of scattering, are those of the calculation of the carriers.

### From the bands alone

The Seebeck coefficient S is the mean entropy that a carrier takes with it, over its charge. It depends on how the time between collisions changes with energy, and not on its size, so with few carriers, all of one kind, the bands nearly settle it. Rigid bands are filled to each doping. Two simple models show how much it hangs on the scattering: one time for all carriers, and a rate in proportion to the density of states, as sound waves give. σ/τ is the conductivity for each second of that one time. A mean S is tr(σS)/tr σ, in which each direction counts by its conductivity, so off-diagonal terms can put it outside the three entries shown. The second model's rate can turn the sign of S, which is that model's doing and no prediction. Where heat excites about as many carriers as the doping gives, electrons and holes cancel in S, which then hangs on the gap and on the ratio of their times.

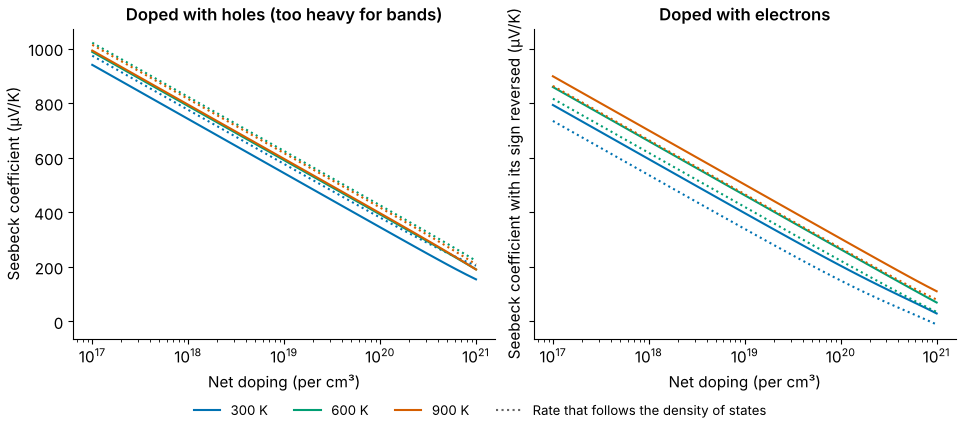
The Seebeck coefficient of Sr4Cu8Si5Se3O24 (S11) from its bands alone, for grains side by side. Solid lines give every carrier the same time between collisions, and dotted ones a rate of scattering in proportion to the density of states. Where the carriers are too heavy for bands, the values are only formal.

With holes, which are too heavy for band transport, so that these are formal values, BoltzTraP2's sums give the following, with S in μV/K:

| T (K) | Net doping per cm³ | Fermi level into the band (eV) | S xx | S yy | S zz | Mean S | Mean S in the second model | σ/τ (S/(m s)) |
| --- | --- | --- | --- | --- | --- | --- | --- | --- |
| 300 | 10¹⁷ | −0.245 | +938 | +940 | +960 | +940 | +974 | 7.15×10¹³ |
| 300 | 3×10¹⁷ | −0.217 | +844 | +846 | +865 | +846 | +879 | 2.15×10¹⁴ |
| 300 | 10¹⁸ | −0.186 | +740 | +742 | +762 | +742 | +775 | 7.15×10¹⁴ |
| 300 | 3×10¹⁸ | −0.157 | +645 | +647 | +667 | +647 | +681 | 2.14×10¹⁵ |
| 300 | 10¹⁹ | −0.126 | +542 | +544 | +563 | +543 | +577 | 7.14×10¹⁵ |
| 300 | 3×10¹⁹ | −0.098 | +447 | +449 | +468 | +449 | +483 | 2.13×10¹⁶ |
| 300 | 10²⁰ | −0.066 | +343 | +346 | +363 | +345 | +381 | 7.00×10¹⁶ |
| 300 | 3×10²⁰ | −0.035 | +249 | +254 | +265 | +252 | +291 | 2.01×10¹⁷ |
| 300 | 10²¹ | +0.003 | +152 | +160 | +148 | +154 | +204 | 5.83×10¹⁷ |
| 600 | 10¹⁷ | −0.520 | +987 | +993 | +965 | +988 | +1021 | 5.50×10¹³ |
| 600 | 3×10¹⁷ | −0.464 | +893 | +898 | +871 | +893 | +927 | 1.65×10¹⁴ |
| 600 | 10¹⁸ | −0.401 | +789 | +794 | +767 | +789 | +823 | 5.50×10¹⁴ |
| 600 | 3×10¹⁸ | −0.344 | +694 | +700 | +672 | +695 | +728 | 1.65×10¹⁵ |
| 600 | 10¹⁹ | −0.282 | +590 | +596 | +568 | +591 | +624 | 5.49×10¹⁵ |
| 600 | 3×10¹⁹ | −0.225 | +496 | +501 | +473 | +496 | +530 | 1.65×10¹⁶ |
| 600 | 10²⁰ | −0.162 | +392 | +398 | +369 | +392 | +426 | 5.46×10¹⁶ |
| 600 | 3×10²⁰ | −0.103 | +297 | +303 | +272 | +297 | +330 | 1.62×10¹⁷ |
| 600 | 10²¹ | −0.031 | +191 | +197 | +159 | +191 | +222 | 5.16×10¹⁷ |
| 900 | 10¹⁷ | −0.802 | +991 | +1003 | +974 | +993 | +1014 | 4.69×10¹³ |
| 900 | 3×10¹⁷ | −0.717 | +896 | +908 | +879 | +898 | +919 | 1.41×10¹⁴ |
| 900 | 10¹⁸ | −0.624 | +792 | +805 | +775 | +794 | +815 | 4.69×10¹⁴ |
| 900 | 3×10¹⁸ | −0.538 | +698 | +710 | +680 | +699 | +720 | 1.41×10¹⁵ |
| 900 | 10¹⁹ | −0.445 | +594 | +606 | +577 | +596 | +617 | 4.68×10¹⁵ |
| 900 | 3×10¹⁹ | −0.359 | +499 | +511 | +482 | +501 | +522 | 1.40×10¹⁶ |
| 900 | 10²⁰ | −0.265 | +395 | +407 | +377 | +397 | +417 | 4.66×10¹⁶ |
| 900 | 3×10²⁰ | −0.177 | +299 | +311 | +281 | +300 | +321 | 1.38×10¹⁷ |
| 900 | 10²¹ | −0.072 | +188 | +203 | +170 | +191 | +209 | 4.42×10¹⁷ |

With four different tenths of the k-points left out of the fit, the mean S at 300 K and 10¹⁹ holes per cm³ is +543.4, +544.1, +543.0 and +543.1.

With electrons, BoltzTraP2's sums give the following, with S in μV/K:

| T (K) | Net doping per cm³ | Fermi level into the band (eV) | S xx | S yy | S zz | Mean S | Mean S in the second model | σ/τ (S/(m s)) |
| --- | --- | --- | --- | --- | --- | --- | --- | --- |
| 300 | 10¹⁷ | −0.181 | −800 | −805 | −770 | −793 | −735 | 9.53×10¹⁴ |
| 300 | 3×10¹⁷ | −0.153 | −706 | −710 | −675 | −699 | −640 | 2.86×10¹⁵ |
| 300 | 10¹⁸ | −0.122 | −602 | −607 | −571 | −595 | −536 | 9.52×10¹⁵ |
| 300 | 3×10¹⁸ | −0.093 | −507 | −512 | −477 | −500 | −442 | 2.85×10¹⁶ |
| 300 | 10¹⁹ | −0.062 | −404 | −409 | −373 | −397 | −339 | 9.45×10¹⁶ |
| 300 | 3×10¹⁹ | −0.032 | −311 | −315 | −279 | −304 | −247 | 2.79×10¹⁷ |
| 300 | 10²⁰ | +0.004 | −211 | −215 | −178 | −204 | −150 | 8.77×10¹⁷ |
| 300 | 3×10²⁰ | +0.044 | −125 | −129 | −91 | −119 | −70 | 2.26×10¹⁸ |
| 300 | 10²¹ | +0.108 | −32 | −37 | −8 | −29 | +11 | 4.60×10¹⁸ |
| 600 | 10¹⁷ | −0.426 | −871 | −866 | −834 | −859 | −816 | 5.51×10¹⁴ |
| 600 | 3×10¹⁷ | −0.369 | −776 | −772 | −739 | −764 | −722 | 1.65×10¹⁵ |
| 600 | 10¹⁸ | −0.307 | −672 | −668 | −635 | −661 | −618 | 5.51×10¹⁵ |
| 600 | 3×10¹⁸ | −0.250 | −578 | −573 | −541 | −566 | −523 | 1.65×10¹⁶ |
| 600 | 10¹⁹ | −0.187 | −474 | −469 | −437 | −462 | −420 | 5.48×10¹⁶ |
| 600 | 3×10¹⁹ | −0.130 | −379 | −375 | −342 | −368 | −325 | 1.62×10¹⁷ |
| 600 | 10²⁰ | −0.065 | −277 | −271 | −239 | −264 | −223 | 5.20×10¹⁷ |
| 600 | 3×10²⁰ | 0.000 | −184 | −177 | −144 | −171 | −131 | 1.40×10¹⁸ |
| 600 | 10²¹ | +0.088 | −91 | −71 | −38 | −70 | −35 | 3.21×10¹⁸ |
| 900 | 10¹⁷ | −0.690 | −919 | −901 | −870 | −898 | −863 | 3.66×10¹⁴ |
| 900 | 3×10¹⁷ | −0.605 | −824 | −806 | −776 | −804 | −769 | 1.10×10¹⁵ |
| 900 | 10¹⁸ | −0.511 | −721 | −703 | −672 | −700 | −665 | 3.65×10¹⁵ |
| 900 | 3×10¹⁸ | −0.426 | −626 | −608 | −577 | −605 | −570 | 1.10×10¹⁶ |
| 900 | 10¹⁹ | −0.333 | −522 | −504 | −473 | −502 | −466 | 3.64×10¹⁶ |
| 900 | 3×10¹⁹ | −0.247 | −428 | −410 | −379 | −407 | −372 | 1.08×10¹⁷ |
| 900 | 10²⁰ | −0.151 | −325 | −306 | −275 | −304 | −269 | 3.51×10¹⁷ |
| 900 | 3×10²⁰ | −0.059 | −233 | −211 | −179 | −210 | −176 | 9.72×10¹⁷ |
| 900 | 10²¹ | +0.057 | −140 | −108 | −75 | −111 | −80 | 2.48×10¹⁸ |

With four different tenths of the k-points left out of the fit, the mean S at 300 K and 10¹⁹ electrons per cm³ is −397.1, −396.4, −396.1 and −396.7.

### Limits

The error bar on a Seebeck coefficient from the bands alone is its largest change when a tenth of the k-points is left out of the fit. That covers the sampling alone, and not the functional or the model. Along (0.76, −0.40, 0.51) and [−2 1 2] the electrons' mass is over 3, so their motion that way would be by hopping, and band transport's values along it aren't to be believed. Spin–orbit coupling is left out of S11, though heavy elements make up much of a band edge in the run that relaxed the cell, so that side's mass is uncertain. No power factor is given for holes. The holes' conductivity mass is over 3 electron masses, so they would go only about an atomic spacing between collisions, and band transport doesn't describe them. No power factor is given for electrons. It would need the static permittivity and the elastic constants of this cell from DFT. The holes are so heavy that they may hop, and the Seebeck coefficient of a band then doesn't apply. The bands are taken as rigid, and as they are at 0 K. Whether the crystal can be doped so far, or survives these temperatures, isn't decided here.
